# Inelastic neutron scattering: LiErAlPbBr9, polymorph S9

The nominal charges in LiErAlPbBr9 are Li +1, Er +3, Al +3, Pb +2 and Br -1.

The phonons here are calculated in the learned interatomic potential that was used for the structure search.

A neutron that creates a phonon loses that phonon's energy, so the scattering at each momentum transfer Q maps the spectrum. For one mode of angular frequency ω and eigenvector e, the strength is |Σ b·exp(−Q·U·Q/2)·(Q·e)/√m|²·(n + 1)·ħ/(2ω). Σ runs over the primitive cell's N atoms, b is the natural element's coherent scattering length in pymatgen's table, U the atom's mean square displacement, m its mass and n the mode's occupation. The dynamical matrix is taken at Q with the atoms' positions in its phases, so e already holds the phase factor through which the atoms interfere. S(Q, E) is the sum of the strengths in an energy bin, averaged over the directions of Q, and divided by N and by the bin's width. Modes under 0.1 THz are left out.

## Polymorph S9

The phonons are the learned potential's, from a supercell of 260 atoms. In each of 40 shells of Q, 0.25 1/Å thick, 100 vectors were drawn at random. The table gives S(Q, E) in thousandths of fm² per meV and atom, averaged over ranges of Q in 1/Å. Empty rows are skipped. Below the optical modes the scattering comes from few of the vectors, and is the least sure. Warming fills the low modes, but its thermal factor also weakens every one-phonon line, so the warm spectrum can lie under the cold one at high energies.

| Energy (meV) | 20 K, Q 0 to 2 | 20 K, Q 2 to 4 | 20 K, Q 4 to 6 | 20 K, Q 6 to 8 | 20 K, Q 8 to 10 | 300 K, Q 2 to 10 |
| --- | --- | --- | --- | --- | --- | --- |
| 0.0 to 1.4 | 9.7 | 84.0 | 234.4 | 284.5 | 419.9 | 823.3 |
| 1.4 to 2.8 | 14.4 | 136.8 | 336.3 | 577.5 | 900.6 | 997.3 |
| 2.8 to 4.3 | 16.9 | 170.3 | 409.6 | 723.7 | 1045.3 | 910.5 |
| 4.3 to 5.7 | 15.1 | 124.9 | 307.4 | 523.8 | 806.6 | 512.6 |
| 5.7 to 7.1 | 14.6 | 105.4 | 262.1 | 462.2 | 659.5 | 381.4 |
| 7.1 to 8.5 | 12.5 | 86.5 | 230.3 | 398.1 | 584.3 | 282.2 |
| 8.5 to 9.9 | 4.2 | 32.3 | 80.1 | 141.4 | 209.5 | 91.7 |
| 9.9 to 11.3 | 5.1 | 36.1 | 93.1 | 168.7 | 246.3 | 98.6 |
| 11.3 to 12.8 | 5.2 | 36.2 | 95.1 | 160.3 | 234.9 | 88.8 |
| 12.8 to 14.2 | 4.6 | 32.9 | 82.1 | 144.0 | 213.9 | 72.9 |
| 14.2 to 15.6 | 3.2 | 24.5 | 59.0 | 104.9 | 148.9 | 48.2 |
| 15.6 to 17.0 | 4.1 | 26.3 | 65.2 | 120.1 | 174.2 | 54.8 |
| 17.0 to 18.4 | 1.7 | 11.0 | 27.5 | 48.5 | 71.8 | 23.5 |
| 18.4 to 19.9 | 1.7 | 8.9 | 23.3 | 40.4 | 58.9 | 18.4 |
| 19.9 to 21.3 | 1.7 | 9.1 | 24.2 | 42.8 | 59.7 | 17.7 |
| 21.3 to 22.7 | 1.9 | 9.1 | 22.5 | 41.8 | 59.2 | 16.8 |
| 22.7 to 24.1 | 1.1 | 5.6 | 13.1 | 24.4 | 36.2 | 9.7 |
| 24.1 to 25.5 | 0.8 | 4.7 | 10.8 | 19.6 | 25.2 | 6.2 |
| 25.5 to 27.0 | 1.6 | 8.8 | 22.9 | 42.3 | 58.3 | 11.8 |
| 28.4 to 29.8 | 0.2 | 1.4 | 3.4 | 4.8 | 5.4 | 1.3 |
| 29.8 to 31.2 | 0.2 | 1.3 | 2.8 | 4.0 | 4.7 | 1.2 |
| 32.6 to 34.0 | 0.0 | 0.0 | 0.1 | 0.0 | 0.0 | 0.0 |
| 34.0 to 35.5 | 0.1 | 1.2 | 2.6 | 3.9 | 4.5 | 0.9 |
| 35.5 to 36.9 | 0.4 | 3.0 | 6.5 | 9.0 | 10.0 | 2.2 |
| 36.9 to 38.3 | 0.1 | 0.6 | 1.1 | 1.9 | 2.1 | 0.4 |
| 41.1 to 42.6 | 0.0 | 0.1 | 0.2 | 0.3 | 0.2 | 0.1 |
| 42.6 to 44.0 | 0.3 | 2.0 | 4.3 | 6.1 | 7.1 | 1.4 |
| 46.8 to 48.2 | 0.3 | 1.4 | 4.1 | 8.4 | 10.9 | 1.9 |
| 48.2 to 49.6 | 0.5 | 2.2 | 6.5 | 11.4 | 14.8 | 2.6 |
| 49.6 to 51.1 | 0.5 | 2.0 | 6.2 | 10.6 | 13.7 | 2.6 |
| 51.1 to 52.5 | 0.0 | 0.2 | 0.4 | 0.6 | 1.0 | 0.2 |
| 52.5 to 53.9 | 0.3 | 1.0 | 3.5 | 6.2 | 8.4 | 1.5 |
| 53.9 to 55.3 | 0.3 | 1.2 | 3.8 | 6.7 | 8.9 | 1.6 |

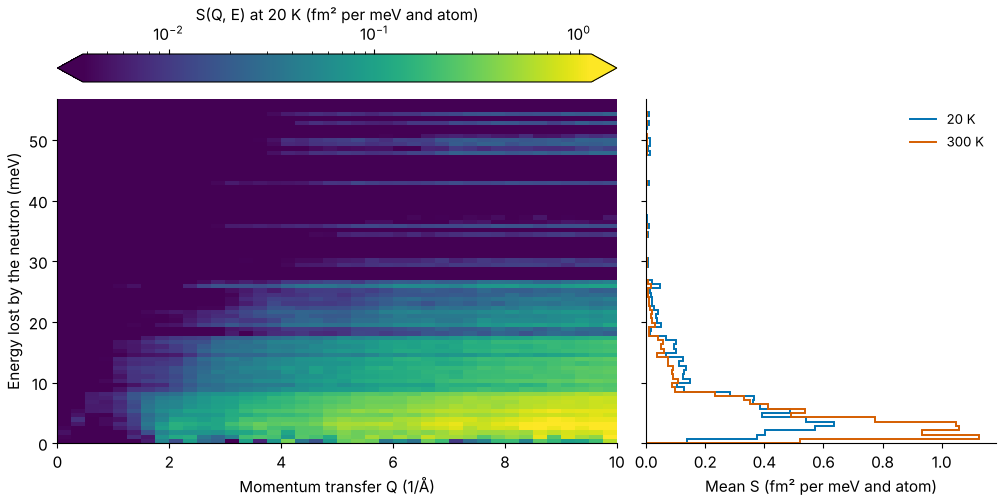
The coherent one-phonon scattering by a powder of S9 at 20 K (left, on a logarithmic scale), and its mean over Q from 2 to 10 1/Å at two temperatures (right). The speckle comes from sampling 100 vectors in each shell of Q.

These are the peaks of the mean spectrum at 20 K. A peak is a bin, 0.71 meV wide, that stands over three combined standard errors above the dip between it and any higher one. The search starts after the first bin that lies wholly above 0.1 THz, and at most the ten highest are listed.

| Energy (meV) | THz | S (fm² per meV and atom) | Standard error of S over ten batches of directions |
| --- | --- | --- | --- |
| 3.2 | 0.77 | 0.6351 | ±0.0105 |
| 5.3 | 1.29 | 0.4879 | ±0.0044 |
| 10.3 | 2.49 | 0.1465 | ±0.0016 |
| 12.4 | 3.00 | 0.1344 | ±0.0016 |
| 13.8 | 3.34 | 0.1247 | ±0.0017 |
| 15.2 | 3.69 | 0.1023 | ±0.0011 |
| 16.7 | 4.03 | 0.1001 | ±0.0019 |
| 19.5 | 4.72 | 0.0500 | ±0.0011 |
| 21.6 | 5.23 | 0.0397 | ±0.0006 |
| 25.9 | 6.26 | 0.0477 | ±0.0005 |

## Limits

As a test, six supercells were drawn from the harmonic phonons' own distribution of displacements, with zero-point motion. This is the rms force that the harmonic constants miss in them, as a share of the whole, at the first of 100, 300 and 600 K where it passes 40%. A large share need not shift an element's mean frequency much.

| T (K) | All atoms of S9 | Li | Al | Br | Er | Pb |
| --- | --- | --- | --- | --- | --- | --- |
| 100 | 22% | 42% | 19% | 22% | 17% | 25% |
| 600 | 51% | 80% | 40% | 51% | 40% | 52% |

The bars cover the sampling alone. Incoherent scattering, absorption, scattering by several phonons and the modes' widths are left out, as is which Q and E an instrument can reach. With the force constants interpolated between the supercell's own wave vectors, S9 has imaginary modes down to 0.13i THz, which are left out of any sum that meets them. At q = (−3/17, −1/17, 4/17) in the conventional cell's reciprocal axes, interpolation gives 0.13i THz, and a supercell that holds that wave vector gives 0.23 THz. So that mode is an artefact of the interpolation. In S9 51% of the rms force at 600 K isn't harmonic, so its values at that temperature and above are rough. For Li in S9 42% of the rms force isn't harmonic at 100 K, so that element's motion is rough from there. No separate long-range electric term is added to the phonons, so the splitting of longitudinal from transverse optical modes is missing at Γ and rough near it.
